# The electronic properties of each polymorph of KRbNb3TlO9

The nominal charges in KRbNb3TlO9 are K +1, Rb +1, Nb +5, Tl +1 and O -2. A search with a learned interatomic potential found its low states, of which a few were chosen to stand for the rest. The states were relaxed in DFT (VASP 6.6.1, r²SCAN+rVV10, PAW, a cutoff of 600 eV, no spin-orbit coupling and no U), keeping their symmetry. They were picked by the potential's energies, as the lowest states of the close polymorphs and of some unlike ones, with samples of the orderings, so some low states are left out. The relaxations used a coarser k-mesh than the final energies and bands. A structure is given by its space group, its conventional cell in Å and degrees, and one atom of each site, with its Wyckoff position and fractional coordinates. Wave vectors and meshes refer to the primitive cell that was calculated, which isn't always the one printed. An atom's neighbours are those within 1.2 times the distance of its nearest, with each distance scaled by the two atoms' covalent radii, and any within the sum of those radii.

The states, with their space group (at a looser tolerance than in the listed structures), their energy in meV per atom above the lowest in DFT and in the learned potential, their volume in Å³/atom, and their r²SCAN+rVV10 gap in eV:
S18 (one ordering of polymorph F2), Cm: 0.0, +1.3, 13.35, 1.66 (2.78 in the hybrid)
F2-36 (an ordering of polymorph F2), C2: +0.5, +1.6, 13.35, 1.51 (2.62 in the hybrid)
F2-133 (an ordering of polymorph F2), P1: +0.6, +1.8, 13.36, 1.61 (2.75 in the hybrid)
F2-230 (an ordering of polymorph F2), P1: +0.8, +1.9, 13.36, 1.57 (2.69 in the hybrid)
S1518 (an ordered state), Cm: +1.5, +16.5, 13.36, 1.44 (2.56 in the hybrid)
S1326 (an ordered state of polymorph F2), P1: +2.7, +4.0, 13.34, 1.28 (2.40 in the hybrid)
F1-1 (one ordering of polymorph F1), Pm: +7.0, 0.0, 14.62, 2.42 (3.89 in the hybrid)
F1-2 (an ordering of polymorph F1), P1: +7.2, +0.7, 14.61, 2.55 (4.02 in the hybrid)
F1-7 (an ordering of polymorph F1), P1: +7.5, +1.0, 14.60, 2.54 (4.02 in the hybrid)
F1-20 (an ordering of polymorph F1), Pm: +8.8, +2.5, 14.58, 2.42 (4.14 in the hybrid)
S1267 (an ordered state of polymorph F1), Pm: +9.5, +3.6, 14.58, 2.23 (3.63 in the hybrid)
S1457 (an ordered state of polymorph F1), Pm: +11.4, +6.3, 14.58, 2.21 (3.61 in the hybrid)
F1-162 (an ordering of polymorph F1), P1: +12.9, +6.1, 14.57, 2.66 (4.25 in the hybrid)
S1473 (an ordered state), P1: +13.7, +8.1, 15.78, 3.57 (4.90 in the hybrid)
S1475 (an ordered state), P1: +13.8, +8.5, 15.75, 3.52 (4.77 in the hybrid)
S1479 (an ordered state), P1: +14.2, +8.8, 15.77, 3.53 (4.87 in the hybrid)
S1464 (an ordered state), P1: +14.2, +6.8, 16.07, 3.15 (4.50 in the hybrid)
S1481 (an ordered state of polymorph S1479), P1: +14.5, +9.4, 15.75, 3.54 (4.89 in the hybrid)
S1487 (an ordered state), P1: +14.9, +9.8, 15.72, 3.39 (4.71 in the hybrid)
S1401 (an ordered state), P1: +17.8, +5.0, 16.51, 3.60 (4.96 in the hybrid)
F1-SQS (a special quasirandom structure of polymorph F1), P1: +24.6, +16.9, 14.52, 2.14 (3.34 in the hybrid)
The hybrid's share of exact exchange is 1/ε∞. For S1326, S1473, S1518, F2-133, F2-36, S1401, S1464, S1475, S1479, S1481, F2-230, F1-SQS and S1487 it was taken from another low structure's ε∞. Any other ordering takes its framework's.

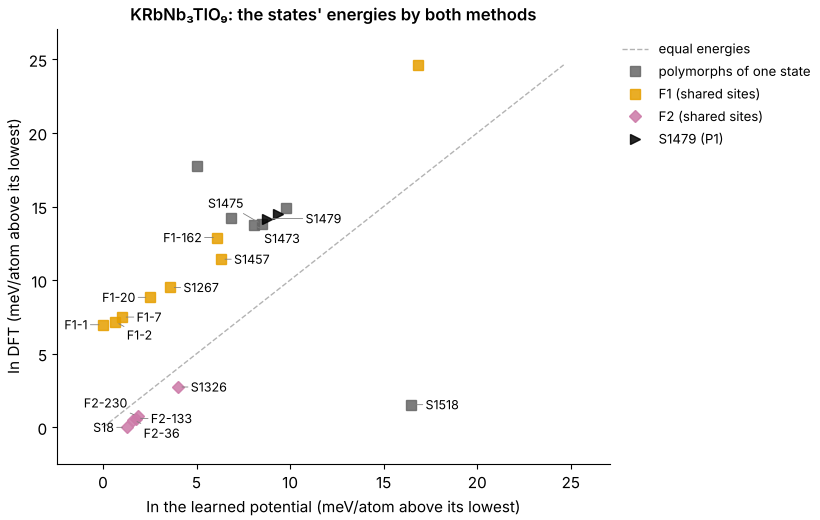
The static energies of the 21 states relaxed in r²SCAN+rVV10 against the learned potential's, by polymorph. DFT puts S18 lowest, and the potential's lowest of these, F1-1, 7.0 meV/atom above it. After a common shift the two differ by 5.5 meV/atom, as a root mean square.

## Each polymorph's properties

Each polymorph has its own properties, averaged over its own orderings and no others. An ordering's share is the potential's, for all the orderings that it stands for, times the Boltzmann factor of what DFT changes in the energy of its cell. Where one ordering's DFT energy is rough, its polymorph keeps the potential's shares, and DFT moves no weight. An error of 1 meV per atom in a large cell is several kT, so DFT's shares can fall on one ordering by chance, and the average under the potential's own shares follows in brackets. The spread is that over the orderings. The polymorphs' properties are for static structures, with no thermal expansion and no shift of the gap by vibrations.

Polymorph F2 at 100 K: F2-36 33%, F2-230 25%, F2-133 25%, S18 17%. That is 3.8 effective orderings, and DFT moved 15% of the weight.
volume: 13.36 Å³/atom, spread 0.01 (13.36)
r²SCAN+rVV10 gap: 1.577 eV, spread 0.054 (1.561)
r²SCAN+rVV10 direct gap: 1.609 eV, spread 0.102 (1.579)
gap in the hybrid: 2.697 eV, spread 0.063 (2.679)
mean inverse hole mass: 0.87 per electron mass, spread 0.22 (0.85)
mean inverse electron mass: 1.60 per electron mass, spread 0.23 (1.65)
framework's ε∞: 5.30, over 17% of the weight

Polymorph F2 at 200 K: F2-230 59%, F2-133 20%, F2-36 19%, S18 2.6%. That is 2.4 effective orderings, and DFT moved 4.4% of the weight.
volume: 13.36 Å³/atom, spread 0.00 (13.36)
r²SCAN+rVV10 gap: 1.571 eV, spread 0.035 (1.568)
r²SCAN+rVV10 direct gap: 1.578 eV, spread 0.048 (1.573)
gap in the hybrid: 2.692 eV, spread 0.043 (2.689)
mean inverse hole mass: 0.70 per electron mass, spread 0.21 (0.70)
mean inverse electron mass: 1.68 per electron mass, spread 0.10 (1.68)
framework's ε∞: 5.30, over 2.6% of the weight

Polymorph F2 at 300 K: F2-230 71%, F2-133 15%, F2-36 13%, S18 1.2%. That is 1.9 effective orderings, and DFT moved 2.3% of the weight.
volume: 13.36 Å³/atom, spread 0.00 (13.36)
r²SCAN+rVV10 gap: 1.571 eV, spread 0.028 (1.570)
r²SCAN+rVV10 direct gap: 1.575 eV, spread 0.035 (1.573)
gap in the hybrid: 2.693 eV, spread 0.036 (2.691)
mean inverse hole mass: 0.65 per electron mass, spread 0.19 (0.65)
mean inverse electron mass: 1.69 per electron mass, spread 0.06 (1.69)
framework's ε∞: 5.30, over 1.2% of the weight

Polymorph F2 at 450 K: F2-230 78%, F2-133 12%, F2-36 10%. That is 1.6 effective orderings, and DFT moved 1.2% of the weight.
volume: 13.36 Å³/atom, spread 0.00 (13.36)
r²SCAN+rVV10 gap: 1.572 eV, spread 0.024 (1.571)
r²SCAN+rVV10 direct gap: 1.574 eV, spread 0.028 (1.573)
gap in the hybrid: 2.693 eV, spread 0.031 (2.692)
mean inverse hole mass: 0.63 per electron mass, spread 0.17 (0.62)
mean inverse electron mass: 1.69 per electron mass, spread 0.05 (1.69)
framework's ε∞: 5.30, over 0.7% of the weight

Polymorph F2 at 600 K: F2-230 81%, F2-133 10%, F2-36 8.2%. That is 1.5 effective orderings, and DFT moved 0.8% of the weight.
volume: 13.36 Å³/atom, spread 0.00 (13.36)
r²SCAN+rVV10 gap: 1.572 eV, spread 0.022 (1.572)
r²SCAN+rVV10 direct gap: 1.574 eV, spread 0.025 (1.573)
gap in the hybrid: 2.693 eV, spread 0.029 (2.693)
mean inverse hole mass: 0.61 per electron mass, spread 0.16 (0.61)
mean inverse electron mass: 1.69 per electron mass, spread 0.04 (1.69)
framework's ε∞: 5.30, over 0.5% of the weight

Polymorph F2 at 750 K: F2-230 83%, F2-133 10%, F2-36 7.4%. That is 1.4 effective orderings, and DFT moved 0.6% of the weight.
volume: 13.36 Å³/atom, spread 0.00 (13.36)
r²SCAN+rVV10 gap: 1.572 eV, spread 0.021 (1.572)
r²SCAN+rVV10 direct gap: 1.574 eV, spread 0.024 (1.573)
gap in the hybrid: 2.693 eV, spread 0.028 (2.693)
mean inverse hole mass: 0.61 per electron mass, spread 0.15 (0.61)
mean inverse electron mass: 1.69 per electron mass, spread 0.04 (1.69)
framework's ε∞: 5.30, over 0.4% of the weight

Polymorph F2 at 900 K: F2-230 84%, F2-133 9.1%, F2-36 6.9%. That is 1.4 effective orderings, and DFT moved 0.5% of the weight.
volume: 13.36 Å³/atom, spread 0.00 (13.36)
r²SCAN+rVV10 gap: 1.572 eV, spread 0.021 (1.572)
r²SCAN+rVV10 direct gap: 1.574 eV, spread 0.022 (1.573)
gap in the hybrid: 2.693 eV, spread 0.027 (2.693)
mean inverse hole mass: 0.60 per electron mass, spread 0.15 (0.60)
mean inverse electron mass: 1.69 per electron mass, spread 0.04 (1.69)
framework's ε∞: 5.30, over 0.3% of the weight

Polymorph F2 at 1050 K: F2-230 84%, F2-133 8.7%, F2-36 6.5%. That is 1.4 effective orderings, and DFT moved 0.4% of the weight.
volume: 13.36 Å³/atom, spread 0.00 (13.36)
r²SCAN+rVV10 gap: 1.572 eV, spread 0.020 (1.572)
r²SCAN+rVV10 direct gap: 1.574 eV, spread 0.022 (1.573)
gap in the hybrid: 2.693 eV, spread 0.026 (2.693)
mean inverse hole mass: 0.60 per electron mass, spread 0.15 (0.60)
mean inverse electron mass: 1.69 per electron mass, spread 0.03 (1.69)
framework's ε∞: 5.30, over 0.3% of the weight

Polymorph F2 at 1200 K: F2-230 85%, F2-133 8.4%, F2-36 6.3%. That is 1.4 effective orderings, and DFT moved 0.3% of the weight.
volume: 13.36 Å³/atom, spread 0.00 (13.36)
r²SCAN+rVV10 gap: 1.572 eV, spread 0.020 (1.572)
r²SCAN+rVV10 direct gap: 1.574 eV, spread 0.021 (1.573)
gap in the hybrid: 2.693 eV, spread 0.025 (2.693)
mean inverse hole mass: 0.60 per electron mass, spread 0.14 (0.60)
mean inverse electron mass: 1.69 per electron mass, spread 0.03 (1.69)
framework's ε∞: 5.30, over 0.3% of the weight

Polymorph F2 at 1500 K: F2-230 86%, F2-133 8.0%, F2-36 5.9%. That is 1.3 effective orderings, and DFT moved 0.3% of the weight.
volume: 13.36 Å³/atom, spread 0.00 (13.36)
r²SCAN+rVV10 gap: 1.572 eV, spread 0.019 (1.572)
r²SCAN+rVV10 direct gap: 1.574 eV, spread 0.020 (1.573)
gap in the hybrid: 2.693 eV, spread 0.025 (2.693)
mean inverse hole mass: 0.60 per electron mass, spread 0.14 (0.59)
mean inverse electron mass: 1.69 per electron mass, spread 0.03 (1.69)
framework's ε∞: 5.30, over 0.3% of the weight

Polymorph F2 at 1800 K: F2-230 86%, F2-133 7.8%, F2-36 5.7%. That is 1.3 effective orderings, and DFT moved 0.2% of the weight.
volume: 13.36 Å³/atom, spread 0.00 (13.36)
r²SCAN+rVV10 gap: 1.572 eV, spread 0.019 (1.572)
r²SCAN+rVV10 direct gap: 1.574 eV, spread 0.020 (1.573)
gap in the hybrid: 2.693 eV, spread 0.024 (2.693)
mean inverse hole mass: 0.59 per electron mass, spread 0.14 (0.59)
mean inverse electron mass: 1.69 per electron mass, spread 0.03 (1.69)
framework's ε∞: 5.30, over 0.2% of the weight

Polymorph S1518, which is taken as one ordered structure:
volume: 13.36 Å³/atom
r²SCAN+rVV10 gap: 1.436 eV
r²SCAN+rVV10 direct gap: 1.715 eV
gap in the hybrid: 2.560 eV
mean inverse hole mass: 1.02 per electron mass
mean inverse electron mass: 1.72 per electron mass

Polymorph F1 at 100 K: F1-2 54%, F1-1 33%, F1-7 14%. That is 2.4 effective orderings, and DFT moved 59% of the weight.
volume: 14.61 Å³/atom, spread 0.01 (14.62)
r²SCAN+rVV10 gap: 2.508 eV, spread 0.063 (2.429)
r²SCAN+rVV10 direct gap: 2.804 eV, spread 0.362 (3.259)
gap in the hybrid: 3.981 eV, spread 0.063 (3.902)
mean inverse hole mass: 0.63 per electron mass, spread 0.32 (1.03)
mean inverse electron mass: 1.32 per electron mass, spread 0.04 (1.27)
framework's ε∞: 4.52

Polymorph F1 at 200 K: F1-2 46%, F1-7 40%, F1-1 13%, F1-20 1.9%. That is 2.6 effective orderings, and DFT moved 29% of the weight.
volume: 14.60 Å³/atom, spread 0.01 (14.61)
r²SCAN+rVV10 gap: 2.530 eV, spread 0.047 (2.493)
r²SCAN+rVV10 direct gap: 2.663 eV, spread 0.274 (2.882)
gap in the hybrid: 4.009 eV, spread 0.048 (3.968)
mean inverse hole mass: 0.50 per electron mass, spread 0.23 (0.70)
mean inverse electron mass: 1.33 per electron mass, spread 0.04 (1.31)
framework's ε∞: 4.52

Polymorph F1 at 300 K: F1-7 51%, F1-2 36%, F1-1 7.6%, F1-20 5.3%. That is 2.5 effective orderings, and DFT moved 12% of the weight.
volume: 14.60 Å³/atom, spread 0.01 (14.60)
r²SCAN+rVV10 gap: 2.531 eV, spread 0.044 (2.518)
r²SCAN+rVV10 direct gap: 2.649 eV, spread 0.261 (2.728)
gap in the hybrid: 4.019 eV, spread 0.045 (4.001)
mean inverse hole mass: 0.47 per electron mass, spread 0.18 (0.55)
mean inverse electron mass: 1.33 per electron mass, spread 0.05 (1.32)
framework's ε∞: 4.52

Polymorph F1 at 450 K: F1-7 58%, F1-2 27%, F1-20 10%, F1-1 4.8%. That is 2.4 effective orderings, and DFT moved 6.0% of the weight.
volume: 14.60 Å³/atom, spread 0.01 (14.60)
r²SCAN+rVV10 gap: 2.529 eV, spread 0.048 (2.527)
r²SCAN+rVV10 direct gap: 2.662 eV, spread 0.275 (2.682)
gap in the hybrid: 4.030 eV, spread 0.050 (4.021)
mean inverse hole mass: 0.46 per electron mass, spread 0.15 (0.49)
mean inverse electron mass: 1.33 per electron mass, spread 0.07 (1.33)
framework's ε∞: 4.52

Polymorph F1 at 600 K: F1-7 57%, F1-2 22%, F1-20 12%, F1-162 5.5%, F1-1 3.5%. That is 2.5 effective orderings, and DFT moved 4.8% of the weight.
volume: 14.60 Å³/atom, spread 0.01 (14.60)
r²SCAN+rVV10 gap: 2.533 eV, spread 0.056 (2.535)
r²SCAN+rVV10 direct gap: 2.682 eV, spread 0.283 (2.687)
gap in the hybrid: 4.045 eV, spread 0.068 (4.043)
mean inverse hole mass: 0.45 per electron mass, spread 0.14 (0.46)
mean inverse electron mass: 1.33 per electron mass, spread 0.07 (1.33)
framework's ε∞: 4.52

Polymorph F1 at 750 K: F1-7 52%, F1-2 17%, F1-162 16%, F1-20 12%, F1-1 2.6%. That is 3.0 effective orderings, and DFT moved 5.2% of the weight.
volume: 14.59 Å³/atom, spread 0.01 (14.59)
r²SCAN+rVV10 gap: 2.546 eV, spread 0.068 (2.551)
r²SCAN+rVV10 direct gap: 2.703 eV, spread 0.277 (2.706)
gap in the hybrid: 4.071 eV, spread 0.091 (4.075)
mean inverse hole mass: 0.43 per electron mass, spread 0.14 (0.43)
mean inverse electron mass: 1.33 per electron mass, spread 0.08 (1.34)
framework's ε∞: 4.52

Polymorph F1 at 900 K: F1-7 43%, F1-162 31%, F1-2 13%, F1-20 11%, F1-1 1.9%. That is 3.2 effective orderings, and DFT moved 5.6% of the weight.
volume: 14.59 Å³/atom, spread 0.01 (14.59)
r²SCAN+rVV10 gap: 2.565 eV, spread 0.077 (2.572)
r²SCAN+rVV10 direct gap: 2.724 eV, spread 0.258 (2.726)
gap in the hybrid: 4.104 eV, spread 0.106 (4.112)
mean inverse hole mass: 0.41 per electron mass, spread 0.14 (0.40)
mean inverse electron mass: 1.34 per electron mass, spread 0.08 (1.35)
framework's ε∞: 4.52

Polymorph F1 at 1050 K: F1-162 46%, F1-7 34%, F1-2 9.4%, F1-20 9.2%, F1-1 1.4%. That is 2.9 effective orderings, and DFT moved 5.2% of the weight.
volume: 14.58 Å³/atom, spread 0.01 (14.58)
r²SCAN+rVV10 gap: 2.586 eV, spread 0.079 (2.593)
r²SCAN+rVV10 direct gap: 2.742 eV, spread 0.233 (2.744)
gap in the hybrid: 4.137 eV, spread 0.111 (4.146)
mean inverse hole mass: 0.38 per electron mass, spread 0.13 (0.37)
mean inverse electron mass: 1.36 per electron mass, spread 0.07 (1.36)
framework's ε∞: 4.52

Polymorph F1 at 1200 K: F1-162 59%, F1-7 26%, F1-20 7.3%, F1-2 6.8%. That is 2.3 effective orderings, and DFT moved 4.2% of the weight.
volume: 14.58 Å³/atom, spread 0.01 (14.58)
r²SCAN+rVV10 gap: 2.603 eV, spread 0.077 (2.609)
r²SCAN+rVV10 direct gap: 2.755 eV, spread 0.206 (2.757)
gap in the hybrid: 4.165 eV, spread 0.108 (4.172)
mean inverse hole mass: 0.35 per electron mass, spread 0.12 (0.35)
mean inverse electron mass: 1.37 per electron mass, spread 0.07 (1.37)
framework's ε∞: 4.52

Polymorph F1 at 1500 K: F1-162 77%, F1-7 15%, F1-20 4.5%, F1-2 3.7%. That is 1.6 effective orderings, and DFT moved 2.5% of the weight.
volume: 14.58 Å³/atom, spread 0.01 (14.58)
r²SCAN+rVV10 gap: 2.627 eV, spread 0.066 (2.631)
r²SCAN+rVV10 direct gap: 2.771 eV, spread 0.159 (2.772)
gap in the hybrid: 4.201 eV, spread 0.091 (4.206)
mean inverse hole mass: 0.32 per electron mass, spread 0.10 (0.32)
mean inverse electron mass: 1.38 per electron mass, spread 0.06 (1.38)
framework's ε∞: 4.52

Polymorph F1 at 1800 K: F1-162 86%, F1-7 9.0%, F1-20 2.9%, F1-2 2.1%. That is 1.4 effective orderings, and DFT moved 1.4% of the weight.
volume: 14.57 Å³/atom, spread 0.01 (14.57)
r²SCAN+rVV10 gap: 2.640 eV, spread 0.054 (2.642)
r²SCAN+rVV10 direct gap: 2.779 eV, spread 0.126 (2.779)
gap in the hybrid: 4.220 eV, spread 0.075 (4.223)
mean inverse hole mass: 0.31 per electron mass, spread 0.08 (0.30)
mean inverse electron mass: 1.39 per electron mass, spread 0.05 (1.39)
framework's ε∞: 4.52

Polymorph S1473, which is taken as one ordered structure:
volume: 15.78 Å³/atom
r²SCAN+rVV10 gap: 3.574 eV
r²SCAN+rVV10 direct gap: 3.639 eV
gap in the hybrid: 4.903 eV
mean inverse hole mass: 0.46 per electron mass
mean inverse electron mass: 0.20 per electron mass

Polymorph S1475, which is taken as one ordered structure:
volume: 15.75 Å³/atom
r²SCAN+rVV10 gap: 3.521 eV
r²SCAN+rVV10 direct gap: 3.606 eV
gap in the hybrid: 4.770 eV
mean inverse hole mass: 0.02 per electron mass
mean inverse electron mass: 0.19 per electron mass

Polymorph S1479 at 100 K, from its state S1479 alone, its lowest in free energy:
volume: 15.77 Å³/atom
r²SCAN+rVV10 gap: 3.525 eV
r²SCAN+rVV10 direct gap: 3.526 eV
gap in the hybrid: 4.873 eV
mean inverse hole mass: 0.32 per electron mass
mean inverse electron mass: 0.20 per electron mass

Polymorph S1479 at 200 K, from its state S1479 alone, its lowest in free energy:
volume: 15.77 Å³/atom
r²SCAN+rVV10 gap: 3.525 eV
r²SCAN+rVV10 direct gap: 3.526 eV
gap in the hybrid: 4.873 eV
mean inverse hole mass: 0.32 per electron mass
mean inverse electron mass: 0.20 per electron mass

Polymorph S1479 at 300 K, from its state S1481 alone, its lowest in free energy:
volume: 15.75 Å³/atom
r²SCAN+rVV10 gap: 3.541 eV
r²SCAN+rVV10 direct gap: 3.578 eV
gap in the hybrid: 4.888 eV
mean inverse hole mass: 0.45 per electron mass
mean inverse electron mass: 0.22 per electron mass

Polymorph S1479 at 450 K, from its state S1481 alone, its lowest in free energy:
volume: 15.75 Å³/atom
r²SCAN+rVV10 gap: 3.541 eV
r²SCAN+rVV10 direct gap: 3.578 eV
gap in the hybrid: 4.888 eV
mean inverse hole mass: 0.45 per electron mass
mean inverse electron mass: 0.22 per electron mass

Polymorph S1479 at 600 K, from its state S1481 alone, its lowest in free energy:
volume: 15.75 Å³/atom
r²SCAN+rVV10 gap: 3.541 eV
r²SCAN+rVV10 direct gap: 3.578 eV
gap in the hybrid: 4.888 eV
mean inverse hole mass: 0.45 per electron mass
mean inverse electron mass: 0.22 per electron mass

Polymorph S1479 at 750 K, from its state S1481 alone, its lowest in free energy:
volume: 15.75 Å³/atom
r²SCAN+rVV10 gap: 3.541 eV
r²SCAN+rVV10 direct gap: 3.578 eV
gap in the hybrid: 4.888 eV
mean inverse hole mass: 0.45 per electron mass
mean inverse electron mass: 0.22 per electron mass

Polymorph S1479 at 900 K, from its state S1481 alone, its lowest in free energy:
volume: 15.75 Å³/atom
r²SCAN+rVV10 gap: 3.541 eV
r²SCAN+rVV10 direct gap: 3.578 eV
gap in the hybrid: 4.888 eV
mean inverse hole mass: 0.45 per electron mass
mean inverse electron mass: 0.22 per electron mass

Polymorph S1479 at 1050 K, from its state S1481 alone, its lowest in free energy:
volume: 15.75 Å³/atom
r²SCAN+rVV10 gap: 3.541 eV
r²SCAN+rVV10 direct gap: 3.578 eV
gap in the hybrid: 4.888 eV
mean inverse hole mass: 0.45 per electron mass
mean inverse electron mass: 0.22 per electron mass

Polymorph S1479 at 1200 K, from its state S1481 alone, its lowest in free energy:
volume: 15.75 Å³/atom
r²SCAN+rVV10 gap: 3.541 eV
r²SCAN+rVV10 direct gap: 3.578 eV
gap in the hybrid: 4.888 eV
mean inverse hole mass: 0.45 per electron mass
mean inverse electron mass: 0.22 per electron mass

Polymorph S1479 at 1500 K, from its state S1481 alone, its lowest in free energy:
volume: 15.75 Å³/atom
r²SCAN+rVV10 gap: 3.541 eV
r²SCAN+rVV10 direct gap: 3.578 eV
gap in the hybrid: 4.888 eV
mean inverse hole mass: 0.45 per electron mass
mean inverse electron mass: 0.22 per electron mass

Polymorph S1479 at 1800 K, from its state S1481 alone, its lowest in free energy:
volume: 15.75 Å³/atom
r²SCAN+rVV10 gap: 3.541 eV
r²SCAN+rVV10 direct gap: 3.578 eV
gap in the hybrid: 4.888 eV
mean inverse hole mass: 0.45 per electron mass
mean inverse electron mass: 0.22 per electron mass

Polymorph S1464, which is taken as one ordered structure:
volume: 16.07 Å³/atom
r²SCAN+rVV10 gap: 3.154 eV
r²SCAN+rVV10 direct gap: 3.175 eV
gap in the hybrid: 4.497 eV
mean inverse hole mass: 0.17 per electron mass
mean inverse electron mass: 0.26 per electron mass

Polymorph S1487, which is taken as one ordered structure:
volume: 15.72 Å³/atom
r²SCAN+rVV10 gap: 3.387 eV
r²SCAN+rVV10 direct gap: 3.387 eV
gap in the hybrid: 4.712 eV
mean inverse hole mass: 0.48 per electron mass
mean inverse electron mass: 0.23 per electron mass

Polymorph S1401, which is taken as one ordered structure:
volume: 16.51 Å³/atom
r²SCAN+rVV10 gap: 3.600 eV
r²SCAN+rVV10 direct gap: 3.600 eV
gap in the hybrid: 4.960 eV
mean inverse hole mass: 0.30 per electron mass
mean inverse electron mass: 0.20 per electron mass

The average r²SCAN+rVV10 gap of polymorph F1 at 300 K, as each ordering's share times its value:
F1-7: 0.5127 × 2.544 = 1.3044
F1-2: 0.3584 × 2.554 = 0.9152
F1-1: 0.0760 × 2.418 = 0.1837
F1-20: 0.0527 × 2.415 = 0.1272
The sum is 2.5305 over shares of 0.9997, which gives 2.531 eV.

The average r²SCAN+rVV10 gap of polymorph F1 at 900 K, as each ordering's share times its value:
F1-7: 0.4282 × 2.544 = 1.0894
F1-162: 0.3134 × 2.660 = 0.8337
F1-2: 0.1290 × 2.554 = 0.3294
F1-20: 0.1102 × 2.415 = 0.2662
F1-1: 0.0192 × 2.418 = 0.0465
The sum is 2.5652 over shares of 1.0000, which gives 2.565 eV.

The average r²SCAN+rVV10 gap of polymorph F2 at 300 K, as each ordering's share times its value:
F2-230: 0.7086 × 1.573 = 1.1145
F2-133: 0.1505 × 1.611 = 0.2425
F2-36: 0.1292 × 1.511 = 0.1952
S18: 0.0117 × 1.660 = 0.0194
The sum is 1.5715 over shares of 1.0000, which gives 1.572 eV.

The average r²SCAN+rVV10 gap of polymorph F2 at 900 K, as each ordering's share times its value:
F2-230: 0.8369 × 1.573 = 1.3163
F2-133: 0.0909 × 1.611 = 0.1465
F2-36: 0.0687 × 1.511 = 0.1038
S18: 0.0034 × 1.660 = 0.0057
The sum is 1.5722 over shares of 1.0000, which gives 1.572 eV.

The mean density of states of polymorph F1 at 300 K, per eV and atom, every 0.2 eV from -8 eV, with each ordering's valence top or Fermi level at 0:
0.00 0.00 0.00 0.00 0.00 0.00 0.00 0.00 0.00 0.00 0.01 0.05 0.31 0.48 0.54 0.62 0.55 0.57 0.55 0.51 0.58 0.57 0.59 0.56 0.70 0.83 0.86 0.83 0.88 0.86 0.77 0.82 0.93 1.11 1.14 0.76 0.59 0.55 0.35 0.16 0.04 0.00 0.00 0.00 0.00 0.00 0.00 0.00 0.00 0.00 0.00 0.00 0.01 0.02 0.03 0.11 0.20 0.33 0.40 0.54 0.60 0.70 0.78 0.79 0.69 0.60 0.47 0.37 0.27 0.16 0.15

The mean density of states of polymorph F1 at 900 K, per eV and atom, every 0.2 eV from -8 eV, with each ordering's valence top or Fermi level at 0:
0.00 0.00 0.00 0.00 0.00 0.00 0.00 0.00 0.00 0.00 0.03 0.07 0.30 0.43 0.51 0.59 0.54 0.57 0.55 0.50 0.56 0.57 0.61 0.62 0.72 0.82 0.84 0.83 0.86 0.86 0.77 0.80 0.93 1.06 1.08 0.85 0.67 0.53 0.38 0.17 0.05 0.00 0.00 0.00 0.00 0.00 0.00 0.00 0.00 0.00 0.00 0.00 0.01 0.02 0.03 0.10 0.19 0.30 0.42 0.58 0.59 0.65 0.78 0.80 0.69 0.61 0.49 0.38 0.26 0.16 0.15

The mean density of states of polymorph F2 at 300 K, per eV and atom, every 0.2 eV from -8 eV, with each ordering's valence top or Fermi level at 0:
0.00 0.00 0.00 0.00 0.00 0.00 0.00 0.01 0.10 0.43 0.58 0.44 0.47 0.67 0.65 0.41 0.45 0.61 0.77 0.78 0.75 1.01 0.83 0.77 0.68 0.73 0.63 0.57 1.02 1.06 1.48 0.64 0.43 0.67 0.31 0.11 0.15 0.16 0.17 0.08 0.04 0.00 0.00 0.00 0.00 0.00 0.00 0.00 0.02 0.07 0.16 0.29 0.46 0.38 0.12 0.23 0.80 0.77 0.56 0.79 0.49 0.43 0.27 0.12 0.04 0.09 0.10 0.23 0.33 0.32 0.29

The mean density of states of polymorph F2 at 900 K, per eV and atom, every 0.2 eV from -8 eV, with each ordering's valence top or Fermi level at 0:
0.00 0.00 0.00 0.00 0.00 0.00 0.00 0.01 0.09 0.43 0.58 0.43 0.47 0.67 0.66 0.40 0.45 0.61 0.77 0.78 0.75 1.01 0.83 0.77 0.68 0.73 0.63 0.56 1.02 1.05 1.50 0.64 0.43 0.68 0.31 0.11 0.16 0.16 0.17 0.08 0.04 0.00 0.00 0.00 0.00 0.00 0.00 0.00 0.02 0.07 0.16 0.29 0.47 0.38 0.11 0.22 0.80 0.78 0.56 0.80 0.49 0.43 0.27 0.12 0.03 0.09 0.10 0.23 0.33 0.31 0.28

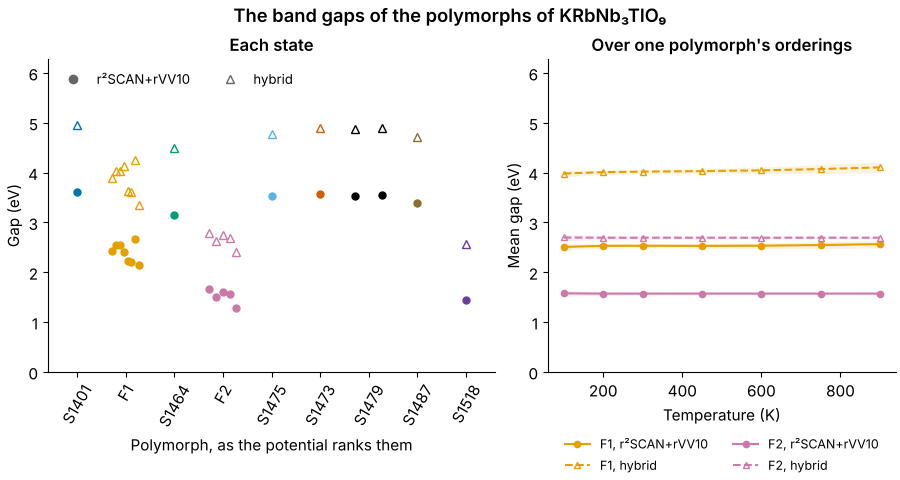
Left, the gaps of each polymorph's states that have DFT, with the hybrid's as triangles; in r²SCAN+rVV10 S1401 has 3.60 eV. Right, each polymorph with shared sites averaged over its own static orderings alone, with their spread shaded. In r²SCAN+rVV10 F1 has 2.53 eV at 300 K and 2.57 at 900 K; F2 has 1.57 eV at 300 K and 1.57 at 900 K.

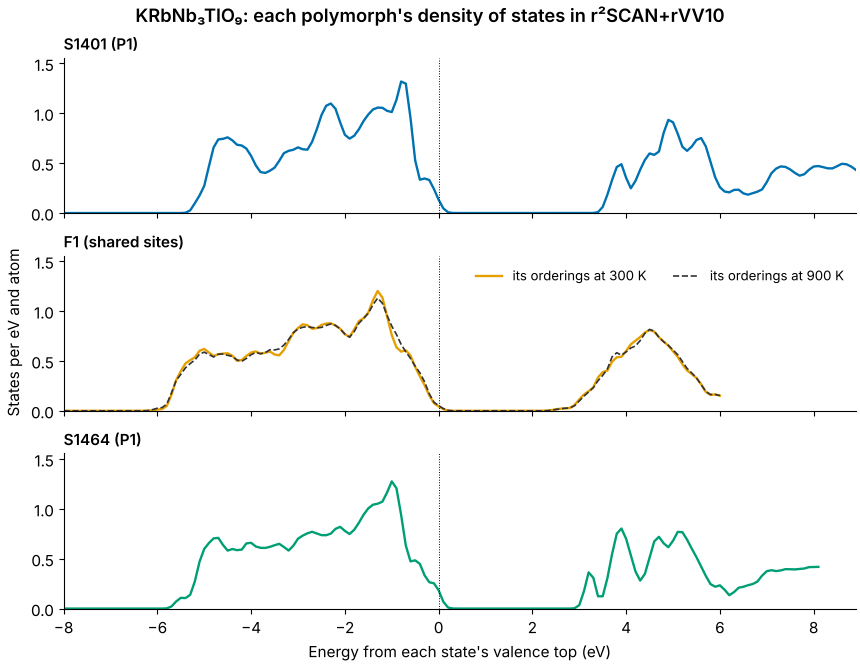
The density of states of S1401, F1 and S1464, the lowest 3 polymorphs in the potential at 300 K that have DFT. F1 is averaged over its own static orderings, as weighted at 300 and 900 K. Each state's valence top is put at 0, and each is smeared by 0.1 eV.
